# The vibrations of Lu9Nb2Tl

Lu9Nb2Tl is treated as an alloy, with no charges. These are the harmonic vibrations of its low states, in a learned interatomic potential.

## S1, at 0.0 meV/atom

Harmonic phonons, in a supercell of 192 atoms: the mean frequency is 2.76 THz and the highest 6.45 THz.
At the few wave vectors tested for instability, no mode lies below 0.3i THz.
The zero-point energy is 17.1 meV/atom. The vibrational free energy is -68.5 meV/atom at 300 K and -463.0 at 900 K, with entropies of 5.70 and 8.98 k per atom.

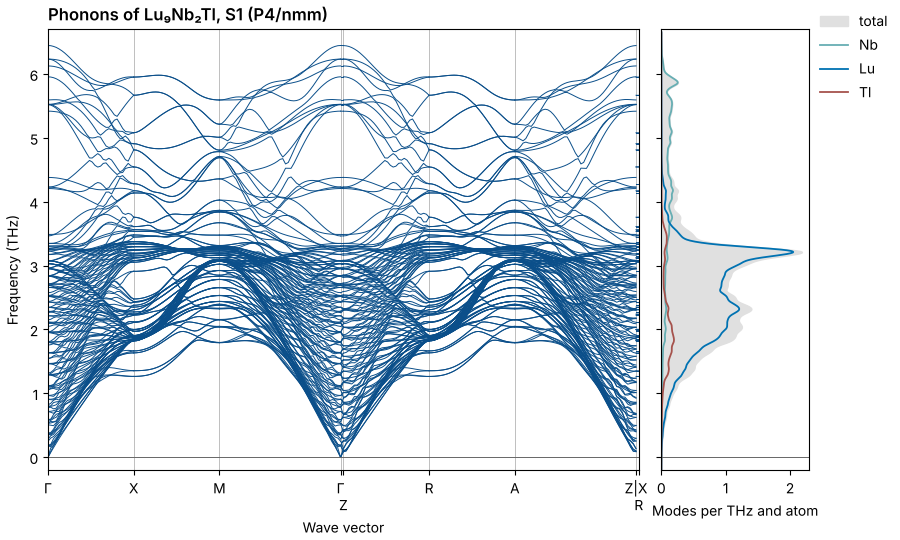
The phonon dispersion of S1, the lowest state, and its density of states by element, from finite displacements in a supercell of 1536 atoms in the learned potential, with no splitting of longitudinal and transverse optical modes at Γ. No branch is imaginary. The top tenth of the frequency range, which ends near 6.5 THz, is 99% Nb by kinetic energy, and the lowest 15% of the modes are 77% Lu and 19% Tl.

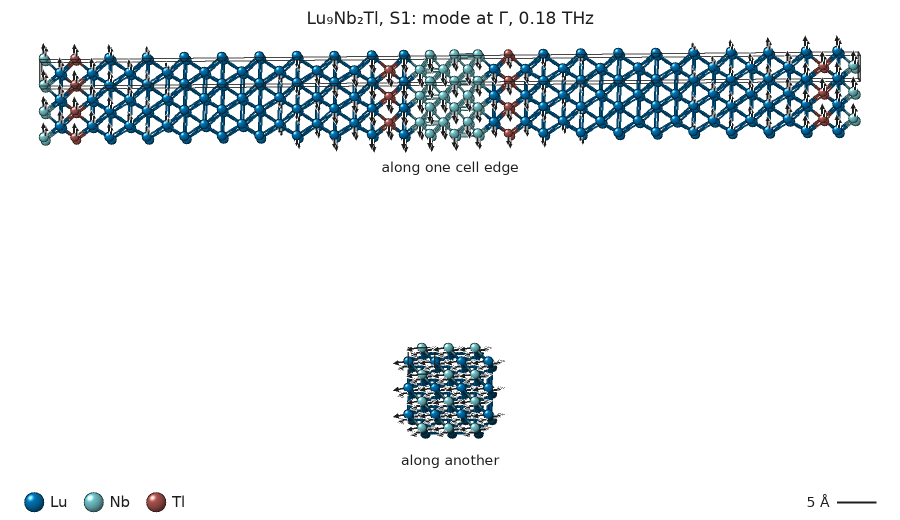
The lowest optical mode at Γ, in S1: 0.18 THz (6 cm⁻¹). By kinetic energy it is 67% Lu, 17% Tl and 16% Nb. The arrows give the atoms' displacements, much enlarged and seen along two edges of the cell. Those under 15% of the largest are left out.

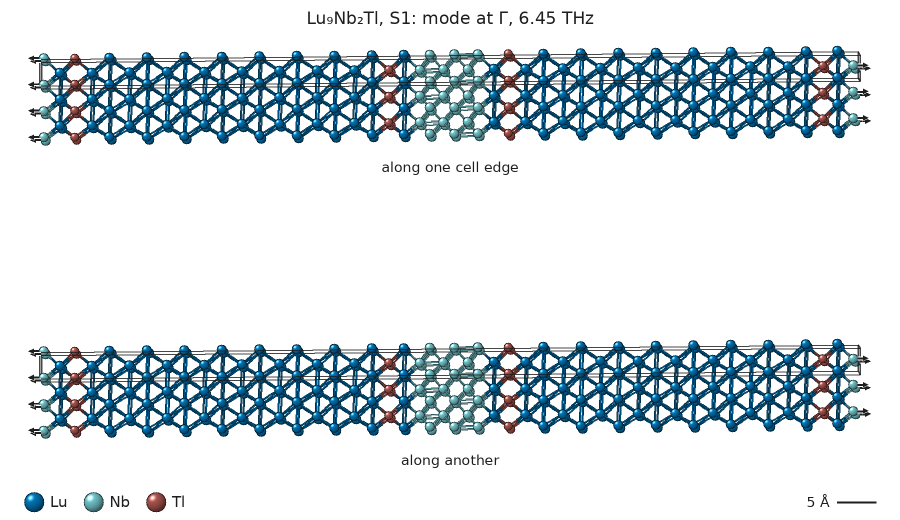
The highest mode at Γ, in S1: 6.45 THz (215 cm⁻¹). By kinetic energy it is 100% Nb. The arrows give the atoms' displacements, much enlarged and seen along two edges of the cell. Those under 15% of the largest are left out.

## S4, at +2.2 meV/atom

Harmonic phonons, in a supercell of 192 atoms: the mean frequency is 2.75 THz and the highest 6.59 THz.
This small supercell only interpolates most wave vectors, so imaginary modes in it are weak evidence of instability. They came out at q = (0.5, 0, 0.5), 1.39i THz (its cell is too large to follow); q = (0.5, 0, 0), 1.39i THz (its cell is too large to follow).
On the mesh, under 0.05% of the modes came out below 0.3i THz. Imaginary modes count as real in what follows.
The zero-point energy is 17.1 meV/atom. The vibrational free energy is -68.7 meV/atom at 300 K and -463.5 at 900 K, with entropies of 5.71 and 8.98 k per atom.

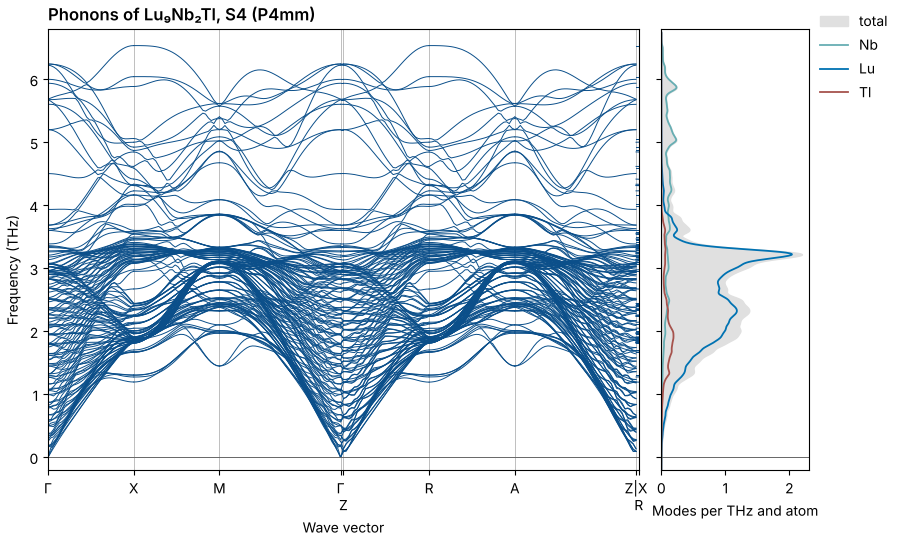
The phonon dispersion of S4, at +2.2 meV/atom, and its density of states by element, from finite displacements in a supercell of 1536 atoms in the learned potential, with no splitting of longitudinal and transverse optical modes at Γ. No branch is imaginary. The search's smaller supercell had given 1.39i THz at q = (0.5, 0, 0.5), which this one doesn't bear out. The top tenth of the frequency range, which ends near 6.5 THz, is 100% Nb by kinetic energy, and the lowest 15% of the modes are 77% Lu and 19% Tl.

## S21, at +4.5 meV/atom

Harmonic phonons, in a supercell of 192 atoms: the mean frequency is 2.69 THz and the highest 5.85 THz.
At the few wave vectors tested for instability, no mode lies below 0.3i THz.
The zero-point energy is 16.7 meV/atom. The vibrational free energy is -70.8 meV/atom at 300 K and -469.8 at 900 K, with entropies of 5.79 and 9.06 k per atom.

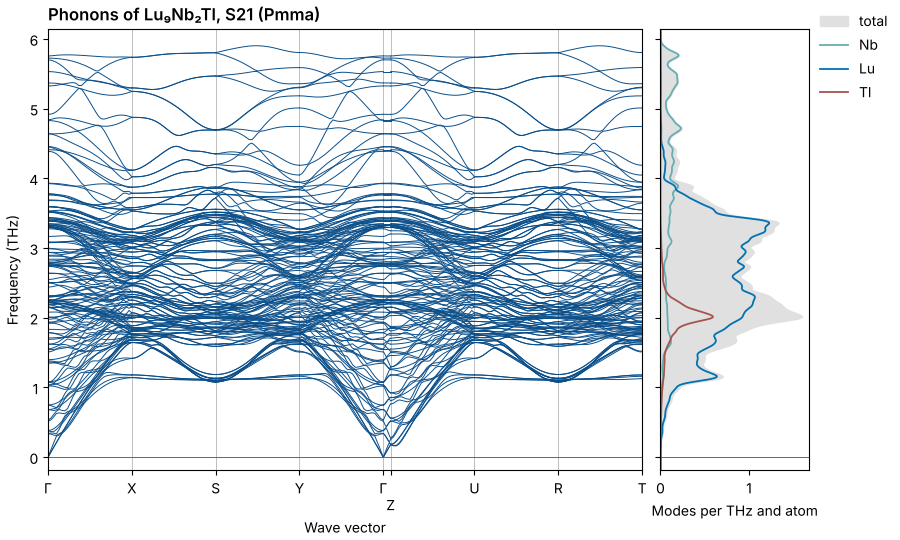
The phonon dispersion of S21, at +4.5 meV/atom, and its density of states by element, from finite displacements in a supercell of 1536 atoms in the learned potential, with no splitting of longitudinal and transverse optical modes at Γ. No branch is imaginary. The top tenth of the frequency range, which ends near 5.9 THz, is 99% Nb by kinetic energy, and the lowest 15% of the modes are 83% Lu.
